# Powder patterns and thermal motion: Ca2Mn2Al6Fe5HgO20, polymorph F1

DFT here is VASP in r²SCAN+rVV10.

The nominal charges in Ca2Mn2Al6Fe5HgO20 are Ca +2, Mn +3, Al +3, Fe +2, Hg +2 and O -2.

The phonons here are calculated in the learned interatomic potential that was used for the structure search.

A powder pattern is how a laboratory would recognise the phase. The lines' places follow from the cell by Bragg's law, λ = 2d sin θ, and their strengths from the structure factor F = Σ f·exp(−2π² g·U·g)·exp(2πi g·r), summed over the atoms. Here g is the reciprocal vector of length 1/d, r an atom's place, U its tensor of mean square displacements, and f its scattering strength. For X-rays f starts at the atomic number and falls with sin θ/λ, and for neutrons it's a fixed length, which doesn't grow with the atomic number. Both come from standard tables for neutral, natural atoms. The wavelength is set to λ = 1.5406 Å (copper Kα₁) throughout.

Polymorph F1 is an ensemble of orderings, and the values are those of ordering F1-2 (P1, 36 atoms) alone. It stands for 95% of the weight at 300 K, which is its own and that of any other orderings that weren't calculated and are assigned to it. It is periodic, so disorder among the sites isn't included.

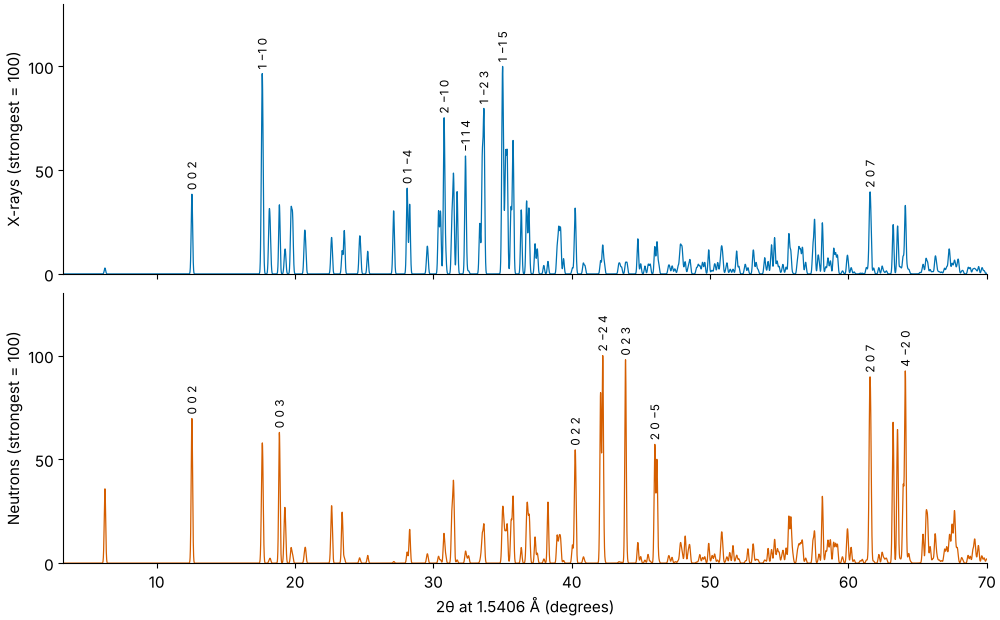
The calculated powder pattern of F1, for X-rays (top) and neutrons (bottom). Lines are given a full width of 0.12°, and some strong peaks are labelled, in the conventional cell of F1, by the reflection that adds the most at their top.

## Polymorph F1

DFT's static cell, in P1, has a = 5.789, b = 5.832 and c = 14.300 Å, with α = 99.3°, β = 90.2° and γ = 119.3°. The thermal strain comes from the learned potential's phonons in twelve strained cells. To first order it is the elastic compliance times Σ E·γ/V, where E is a mode's energy with its zero-point part, γ its Grüneisen tensor and V the volume. At 300 K that gives 0.29%, 0.49% and 0.28% along a, b and c. The cell then has a = 5.805, b = 5.861 and c = 14.341 Å, with α = 99.2°, β = 90.1° and γ = 119.4°, which is 1.1% larger in volume. The fractional coordinates are left as DFT's.

### Thermal motion

An atom of mass m has U = Σ E·e·e*/(m·ω²), averaged over the mesh's wave vectors and summed over the branches, where E is a mode's energy with its zero-point part and e the atom's part of its eigenvector. These come from the learned potential's harmonic phonons, on a mesh of 10×10×4. A finite mesh misses a little of the longest waves' motion. At 300 K the distinct sites have the following, in Å², with B = 8π²U for the mean.

| Element and Wyckoff letter | x | y | z | Least U | Middle | Greatest | Mean U | B |
| --- | --- | --- | --- | --- | --- | --- | --- | --- |
| O a | 0.9168 | 0.8008 | 0.8398 | 0.0039 | 0.0048 | 0.0078 | 0.0055 | 0.43 |
| O a | 0.4314 | 0.3282 | 0.8269 | 0.0045 | 0.0048 | 0.0050 | 0.0048 | 0.38 |
| O a | 0.3047 | 0.5642 | 0.3287 | 0.0043 | 0.0053 | 0.0074 | 0.0057 | 0.45 |
| O a | 0.8070 | 0.5728 | 0.3434 | 0.0039 | 0.0051 | 0.0070 | 0.0053 | 0.42 |
| O a | 0.2030 | 0.8682 | 0.5022 | 0.0043 | 0.0050 | 0.0053 | 0.0049 | 0.38 |
| O a | 0.9271 | 0.3184 | 0.8259 | 0.0037 | 0.0047 | 0.0059 | 0.0047 | 0.37 |
| O a | 0.5344 | 0.5351 | 0.6780 | 0.0039 | 0.0050 | 0.0052 | 0.0047 | 0.37 |
| O a | 0.8790 | 0.3611 | 0.1779 | 0.0043 | 0.0080 | 0.0231 | 0.0118 | 0.93 |
| O a | 0.3009 | 0.0688 | 0.3289 | 0.0047 | 0.0053 | 0.0062 | 0.0054 | 0.43 |
| O a | 0.6355 | 0.2998 | 0.5022 | 0.0043 | 0.0050 | 0.0054 | 0.0049 | 0.39 |
| O a | 0.4190 | 0.8015 | 0.8396 | 0.0040 | 0.0047 | 0.0079 | 0.0055 | 0.44 |
| O a | 0.0983 | 0.1070 | 0.6737 | 0.0040 | 0.0049 | 0.0054 | 0.0048 | 0.38 |
| O a | 0.8508 | 0.1656 | 0.9879 | 0.0036 | 0.0085 | 0.0127 | 0.0082 | 0.65 |
| O a | 0.4435 | 0.8376 | 0.1095 | 0.0057 | 0.0097 | 0.0108 | 0.0087 | 0.69 |
| O a | 0.6710 | 0.8163 | 0.4865 | 0.0047 | 0.0049 | 0.0053 | 0.0049 | 0.39 |
| O a | 0.5441 | 0.1063 | 0.6745 | 0.0039 | 0.0049 | 0.0055 | 0.0048 | 0.38 |
| O a | 0.0539 | 0.5752 | 0.6935 | 0.0042 | 0.0046 | 0.0047 | 0.0045 | 0.35 |
| O a | 0.9475 | 0.8864 | 0.1198 | 0.0053 | 0.0087 | 0.0147 | 0.0096 | 0.76 |
| O a | 0.7998 | 0.0603 | 0.3287 | 0.0041 | 0.0052 | 0.0078 | 0.0057 | 0.45 |
| O a | 0.1981 | 0.3045 | 0.5024 | 0.0042 | 0.0051 | 0.0053 | 0.0049 | 0.39 |
| Al a | 0.7844 | 0.0677 | 0.0965 | 0.0039 | 0.0060 | 0.0067 | 0.0055 | 0.44 |
| Al a | 0.7398 | 0.4479 | 0.7590 | 0.0034 | 0.0040 | 0.0044 | 0.0039 | 0.31 |
| Al a | 0.3684 | 0.1999 | 0.5891 | 0.0035 | 0.0042 | 0.0043 | 0.0040 | 0.32 |
| Al a | 0.7703 | 0.0072 | 0.8694 | 0.0038 | 0.0039 | 0.0040 | 0.0039 | 0.31 |
| Al a | 0.9563 | 0.3827 | 0.2971 | 0.0039 | 0.0040 | 0.0044 | 0.0041 | 0.32 |
| Al a | 0.2426 | 0.4482 | 0.7587 | 0.0033 | 0.0041 | 0.0045 | 0.0040 | 0.32 |
| Ca a | 0.6137 | 0.6144 | 0.2072 | 0.0053 | 0.0093 | 0.0114 | 0.0087 | 0.68 |
| Ca a | 0.0817 | 0.6343 | 0.9753 | 0.0068 | 0.0135 | 0.0176 | 0.0126 | 1.00 |
| Mn a | 0.0234 | 0.5210 | 0.5500 | 0.0049 | 0.0050 | 0.0051 | 0.0050 | 0.39 |
| Mn a | 0.7102 | 0.8840 | 0.6318 | 0.0046 | 0.0047 | 0.0053 | 0.0049 | 0.38 |
| Fe a | 0.2446 | 0.9553 | 0.7661 | 0.0031 | 0.0044 | 0.0051 | 0.0042 | 0.33 |
| Fe a | 0.9887 | 0.9478 | 0.4144 | 0.0035 | 0.0044 | 0.0051 | 0.0044 | 0.34 |
| Fe a | 0.2566 | 0.9595 | 0.1926 | 0.0048 | 0.0066 | 0.0116 | 0.0077 | 0.61 |
| Fe a | 0.4871 | 0.4444 | 0.4153 | 0.0035 | 0.0045 | 0.0051 | 0.0044 | 0.34 |
| Fe a | 0.4876 | 0.9426 | 0.4097 | 0.0035 | 0.0049 | 0.0051 | 0.0045 | 0.35 |
| Hg a | 0.4243 | 0.3219 | 0.0025 | 0.0092 | 0.0121 | 0.0176 | 0.0130 | 1.02 |

| T (K) | Mean U of O | Mean U of Al | Mean U of Ca | Mean U of Mn | Mean U of Fe | Mean U of Hg |
| --- | --- | --- | --- | --- | --- | --- |
| 0 | 0.0029 | 0.0019 | 0.0029 | 0.0017 | 0.0016 | 0.0016 |
| 100 | 0.0034 | 0.0023 | 0.0043 | 0.0022 | 0.0022 | 0.0045 |
| 200 | 0.0045 | 0.0032 | 0.0074 | 0.0035 | 0.0035 | 0.0087 |
| 300 | 0.0060 | 0.0042 | 0.0106 | 0.0049 | 0.0050 | 0.0130 |
| 400 | 0.0075 | 0.0054 | 0.0140 | 0.0064 | 0.0066 | 0.0172 |
| 600 | 0.0108 | 0.0078 | 0.0208 | 0.0095 | 0.0097 | 0.0258 |
| 900 | 0.0159 | 0.0115 | 0.0311 | 0.0141 | 0.0144 | 0.0387 |

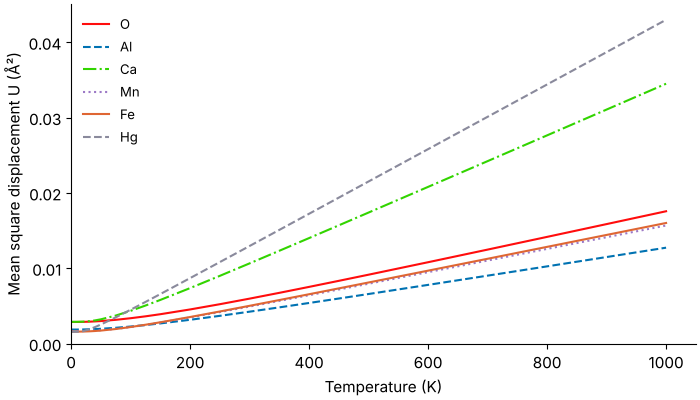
The harmonic mean square displacement along one direction in F1, averaged over directions and over each element's atoms. What remains at 0 K is zero-point motion.

### The strongest X-ray line, worked through

For 2 −1 0, d = 2.9026 Å, so 2θ = 30.78° and sin θ/λ = 0.1723 per Å. Each element's sum is over its atoms in the calculated cell of 36, and holds their phases and thermal factors.

| Element | f (electrons) | Sum, real part | Imaginary part |
| --- | --- | --- | --- |
| O | 6.10 | −0.047 | 0.767 |
| Al | 9.62 | −1.954 | −0.201 |
| Ca | 15.08 | −1.689 | −0.813 |
| Mn | 19.96 | −1.939 | −0.384 |
| Fe | 21.02 | −0.924 | −0.334 |
| Hg | 70.36 | −0.958 | −0.163 |

Adding f times each sum gives |F| = 173.7 electrons. The line's strength is |F|² times the number of equivalent reflections, 2, times the Lorentz and polarisation factor (1 + cos²2θ)/(sin²θ·cos θ) = 25.6. Neutrons have the same form without the factor 1 + cos²2θ.

### Lines

From 2θ = 3.1° to 70°, 353 distinct reflections reach 1% of the strongest for X-rays or for neutrons. These are the 150 strongest. Reflections that overlap are listed apart.

| h k l | d (Å) | 2θ (°) | Equivalents | X-ray F (electrons) | X-ray strength (strongest = 100) | Neutron F (fm) | Neutron strength (strongest = 100) |
| --- | --- | --- | --- | --- | --- | --- | --- |
| 0 0 1 | 14.0948 | 6.27 | 2 | 7.0 | 4.2 | 12.4 | 36.6 |
| 0 0 2 | 7.0474 | 12.55 | 2 | 51.7 | 56.9 | 34.4 | 71.3 |
| 1 0 0 | 5.0364 | 17.60 | 2 | 72.7 | 56.4 | 24.9 | 19.1 |
| 0 1 −1 | 5.0306 | 17.62 | 2 | 59.8 | 38.1 | 20.1 | 12.5 |
| 0 1 0 | 5.0192 | 17.66 | 2 | 42.0 | 18.7 | 24.4 | 18.3 |
| 1 −1 0 | 5.0146 | 17.67 | 2 | 77.5 | 63.6 | 26.6 | 21.7 |
| 1 0 −1 | 4.8889 | 18.13 | 2 | 60.4 | 36.6 | 5.9 | 1.0 |
| 1 −1 1 | 4.8675 | 18.21 | 2 | 50.7 | 25.6 | 8.4 | 2.0 |
| 0 0 3 | 4.6983 | 18.87 | 2 | 73.0 | 49.3 | 48.9 | 64.5 |
| 1 0 1 | 4.6088 | 19.24 | 2 | 31.0 | 8.5 | 27.1 | 19.1 |
| −1 1 1 | 4.5934 | 19.31 | 2 | 38.4 | 13.0 | 23.7 | 14.5 |
| 0 1 −2 | 4.4992 | 19.72 | 2 | 71.2 | 42.8 | 17.1 | 7.3 |
| 0 1 1 | 4.4747 | 19.83 | 2 | 68.5 | 39.2 | 12.5 | 3.8 |
| 1 0 −2 | 4.2906 | 20.68 | 2 | 54.8 | 23.0 | 12.7 | 3.6 |
| 1 −1 2 | 4.2751 | 20.76 | 2 | 48.5 | 17.9 | 16.8 | 6.3 |
| 1 0 2 | 3.9284 | 22.62 | 2 | 45.3 | 13.0 | 27.1 | 13.9 |
| −1 1 2 | 3.9196 | 22.67 | 2 | 51.0 | 16.5 | 31.1 | 18.2 |
| 0 1 −3 | 3.7972 | 23.41 | 2 | 52.6 | 16.4 | 37.6 | 25.1 |
| 0 1 2 | 3.7727 | 23.56 | 2 | 72.7 | 30.8 | 12.6 | 2.8 |
| 1 0 −3 | 3.6068 | 24.66 | 2 | 59.9 | 19.1 | 12.2 | 2.4 |
| 1 −1 3 | 3.5970 | 24.73 | 2 | 53.1 | 14.9 | 6.0 | 0.6 |
| 0 0 4 | 3.5237 | 25.25 | 2 | 56.6 | 16.2 | 15.8 | 3.8 |
| 1 0 3 | 3.2864 | 27.11 | 2 | 76.4 | 25.3 | 3.3 | 0.1 |
| −1 1 3 | 3.2817 | 27.15 | 2 | 73.1 | 23.2 | 7.1 | 0.7 |
| 0 1 −4 | 3.1722 | 28.11 | 2 | 123.3 | 61.1 | 20.9 | 5.5 |
| 0 1 3 | 3.1522 | 28.29 | 2 | 111.8 | 49.6 | 36.7 | 16.6 |
| 1 0 −4 | 3.0222 | 29.53 | 2 | 55.2 | 11.0 | 14.9 | 2.5 |
| 1 −1 4 | 3.0161 | 29.59 | 2 | 59.4 | 12.7 | 16.3 | 3.0 |
| 1 1 −1 | 2.9403 | 30.38 | 2 | 113.8 | 44.1 | 17.7 | 3.4 |
| 1 −2 1 | 2.9270 | 30.52 | 2 | 114.0 | 43.9 | 12.5 | 1.7 |
| 1 1 0 | 2.9053 | 30.75 | 2 | 59.2 | 11.6 | 24.3 | 6.2 |
| 2 −1 0 | 2.9026 | 30.78 | 2 | 173.7 | 100.0 | 28.9 | 8.8 |
| 1 −2 0 | 2.8928 | 30.89 | 2 | 66.5 | 14.5 | 19.2 | 3.9 |
| 1 1 −2 | 2.8521 | 31.34 | 2 | 106.4 | 36.1 | 47.4 | 22.8 |
| −2 1 1 | 2.8433 | 31.44 | 2 | 84.4 | 22.6 | 34.1 | 11.7 |
| 2 −1 1 | 2.8427 | 31.44 | 2 | 77.2 | 18.8 | 35.9 | 13.0 |
| 1 −2 2 | 2.8396 | 31.48 | 2 | 102.4 | 33.1 | 41.2 | 17.1 |
| 0 0 5 | 2.8190 | 31.72 | 2 | 137.5 | 58.7 | 12.7 | 1.6 |
| 1 0 4 | 2.7688 | 32.31 | 2 | 120.2 | 43.1 | 16.6 | 2.6 |
| −1 1 4 | 2.7663 | 32.34 | 2 | 122.4 | 44.6 | 18.3 | 3.2 |
| −2 1 2 | 2.6844 | 33.35 | 2 | 87.1 | 21.1 | 6.1 | 0.3 |
| 2 −1 2 | 2.6834 | 33.36 | 2 | 73.2 | 14.9 | 3.4 | 0.1 |
| 1 1 −3 | 2.6700 | 33.54 | 2 | 167.7 | 77.4 | 37.8 | 12.8 |
| 0 1 4 | 2.6623 | 33.64 | 2 | 135.5 | 50.2 | 32.4 | 9.4 |
| 1 −2 3 | 2.6595 | 33.67 | 2 | 159.6 | 69.5 | 34.0 | 10.3 |
| 1 0 −5 | 2.5635 | 34.97 | 2 | 175.7 | 77.6 | 36.1 | 10.8 |
| 1 −1 5 | 2.5596 | 35.03 | 2 | 192.2 | 92.5 | 48.1 | 19.1 |
| 0 2 −1 | 2.5533 | 35.12 | 2 | 82.1 | 16.8 | 40.3 | 13.4 |
| 1 1 2 | 2.5460 | 35.22 | 2 | 179.0 | 79.2 | 40.0 | 13.1 |
| −1 2 2 | 2.5380 | 35.34 | 2 | 181.7 | 81.0 | 47.3 | 18.2 |
| 2 0 −1 | 2.5198 | 35.60 | 2 | 112.9 | 30.8 | 28.4 | 6.5 |
| 2 0 0 | 2.5182 | 35.62 | 2 | 74.5 | 13.4 | 37.4 | 11.2 |
| 0 2 0 | 2.5096 | 35.75 | 2 | 133.5 | 42.7 | 45.0 | 16.1 |
| 2 −2 1 | 2.5085 | 35.77 | 2 | 125.6 | 37.7 | 30.8 | 7.6 |
| 2 −2 0 | 2.5073 | 35.78 | 2 | 81.4 | 15.8 | 34.7 | 9.6 |
| −2 1 3 | 2.4700 | 36.34 | 2 | 91.4 | 19.3 | 21.6 | 3.6 |
| 2 −1 3 | 2.4688 | 36.36 | 2 | 108.3 | 27.1 | 23.3 | 4.2 |
| 2 0 −2 | 2.4445 | 36.74 | 2 | 147.4 | 49.0 | 44.3 | 14.8 |
| 2 0 1 | 2.4400 | 36.81 | 2 | 44.2 | 4.4 | 51.9 | 20.3 |
| 2 −2 2 | 2.4338 | 36.90 | 2 | 139.3 | 43.3 | 40.4 | 12.2 |
| −2 2 1 | 2.4304 | 36.96 | 2 | 35.2 | 2.8 | 41.4 | 12.9 |
| 0 2 −3 | 2.4056 | 37.35 | 2 | 99.3 | 21.5 | 41.9 | 12.9 |
| 0 2 1 | 2.3957 | 37.51 | 2 | 90.7 | 17.7 | 25.9 | 4.9 |
| 0 0 6 | 2.3491 | 38.28 | 2 | 65.9 | 8.9 | 65.4 | 30.1 |
| 2 0 −3 | 2.3107 | 38.95 | 2 | 78.9 | 12.3 | 38.3 | 10.0 |
| 2 0 2 | 2.3044 | 39.06 | 2 | 102.7 | 20.8 | 12.4 | 1.1 |
| 2 −2 3 | 2.3014 | 39.11 | 2 | 70.8 | 9.9 | 36.0 | 8.8 |
| −2 2 2 | 2.2967 | 39.19 | 2 | 85.6 | 14.3 | 21.7 | 3.2 |
| 0 1 −6 | 2.2964 | 39.20 | 2 | 89.2 | 15.5 | 32.7 | 7.2 |
| 0 1 5 | 2.2845 | 39.41 | 2 | 75.1 | 10.9 | 14.0 | 1.3 |
| 0 2 −4 | 2.2496 | 40.05 | 2 | 47.6 | 4.2 | 36.9 | 8.8 |
| −2 1 4 | 2.2410 | 40.21 | 2 | 80.5 | 12.0 | 47.7 | 14.6 |
| 2 −1 4 | 2.2398 | 40.23 | 2 | 94.8 | 16.6 | 46.2 | 13.7 |
| 0 2 2 | 2.2374 | 40.28 | 2 | 119.4 | 26.2 | 76.1 | 37.1 |
| 2 0 −4 | 2.1453 | 42.08 | 2 | 74.8 | 9.3 | 118.5 | 83.2 |
| 2 0 3 | 2.1382 | 42.23 | 2 | 75.1 | 9.3 | 32.1 | 6.1 |
| 2 −2 4 | 2.1376 | 42.24 | 2 | 80.8 | 10.8 | 127.4 | 95.6 |
| −2 2 3 | 2.1323 | 42.35 | 2 | 68.6 | 7.7 | 22.0 | 2.8 |
| 0 2 3 | 2.0612 | 43.89 | 2 | 69.6 | 7.3 | 134.7 | 100.0 |
| −2 1 5 | 2.0228 | 44.77 | 2 | 98.0 | 13.9 | 33.6 | 6.0 |
| 2 −1 5 | 2.0217 | 44.79 | 2 | 90.5 | 11.9 | 28.9 | 4.4 |
| 0 0 7 | 2.0135 | 44.98 | 2 | 71.0 | 7.2 | 24.7 | 3.2 |
| 1 −2 6 | 1.9847 | 45.67 | 2 | 69.5 | 6.7 | 14.2 | 1.0 |
| 2 0 −5 | 1.9713 | 46.00 | 2 | 119.0 | 19.3 | 106.9 | 58.0 |
| 2 −2 5 | 1.9651 | 46.16 | 2 | 117.3 | 18.6 | 99.9 | 50.4 |
| −2 2 4 | 1.9598 | 46.29 | 2 | 70.9 | 6.8 | 18.2 | 1.7 |
| 1 2 0 | 1.9004 | 47.83 | 2 | 84.6 | 8.9 | 27.6 | 3.6 |
| 0 2 −6 | 1.8986 | 47.87 | 2 | 75.9 | 7.2 | 30.0 | 4.3 |
| 2 −3 2 | 1.8960 | 47.94 | 2 | 75.3 | 7.1 | 23.6 | 2.6 |
| 1 −3 0 | 1.8945 | 47.98 | 2 | 75.8 | 7.1 | 21.3 | 2.2 |
| 0 2 4 | 1.8864 | 48.20 | 2 | 82.2 | 8.3 | 53.1 | 13.2 |
| 1 2 1 | 1.8412 | 49.46 | 2 | 79.5 | 7.3 | 24.3 | 2.7 |
| −1 3 1 | 1.8359 | 49.61 | 2 | 84.2 | 8.2 | 26.5 | 3.1 |
| −2 1 6 | 1.8265 | 49.89 | 2 | 93.9 | 10.0 | 35.5 | 5.6 |
| 2 −1 6 | 1.8256 | 49.92 | 2 | 83.0 | 7.8 | 32.0 | 4.5 |
| 1 1 −7 | 1.7952 | 50.82 | 2 | 101.2 | 11.1 | 39.7 | 6.8 |
| −2 2 5 | 1.7936 | 50.87 | 2 | 80.7 | 7.1 | 43.8 | 8.2 |
| 1 −2 7 | 1.7917 | 50.92 | 2 | 86.0 | 8.0 | 25.5 | 2.8 |
| −2 3 2 | 1.7684 | 51.65 | 2 | 44.4 | 2.1 | 40.9 | 7.0 |
| 0 1 7 | 1.7600 | 51.91 | 2 | 97.2 | 9.8 | 6.9 | 0.2 |
| 0 2 −7 | 1.7344 | 52.74 | 2 | 66.6 | 4.4 | 41.9 | 7.1 |
| 0 2 5 | 1.7232 | 53.10 | 2 | 111.0 | 12.1 | 45.5 | 8.3 |
| 1 2 −5 | 1.7213 | 53.17 | 2 | 92.9 | 8.5 | 24.7 | 2.4 |
| 1 −3 5 | 1.7166 | 53.32 | 2 | 90.3 | 8.0 | 21.2 | 1.8 |
| 0 3 −1 | 1.6985 | 53.94 | 2 | 84.0 | 6.7 | 9.1 | 0.3 |
| 2 1 −5 | 1.6911 | 54.19 | 2 | 97.0 | 8.9 | 43.3 | 7.2 |
| 2 −3 5 | 1.6839 | 54.45 | 2 | 83.9 | 6.5 | 32.3 | 4.0 |
| 2 1 3 | 1.6837 | 54.45 | 2 | 108.6 | 11.0 | 24.4 | 2.3 |
| 3 −3 1 | 1.6780 | 54.65 | 2 | 98.5 | 9.0 | 17.8 | 1.2 |
| −2 3 3 | 1.6775 | 54.67 | 2 | 121.8 | 13.7 | 35.7 | 4.8 |
| 0 3 0 | 1.6731 | 54.83 | 2 | 89.1 | 7.3 | 30.1 | 3.4 |
| 3 −1 4 | 1.6494 | 55.68 | 2 | 95.0 | 8.0 | 15.8 | 0.9 |
| 2 0 −7 | 1.6492 | 55.69 | 2 | 127.9 | 14.5 | 69.9 | 18.1 |
| −3 2 4 | 1.6478 | 55.74 | 2 | 89.7 | 7.1 | 11.5 | 0.5 |
| 2 −2 7 | 1.6453 | 55.83 | 2 | 130.8 | 15.0 | 75.4 | 20.9 |
| 0 3 −4 | 1.6325 | 56.31 | 2 | 96.9 | 8.1 | 39.0 | 5.5 |
| 3 0 −3 | 1.6296 | 56.42 | 2 | 142.5 | 17.4 | 47.8 | 8.3 |
| 0 3 1 | 1.6267 | 56.53 | 2 | 106.1 | 9.6 | 30.4 | 3.3 |
| 3 −3 3 | 1.6225 | 56.69 | 2 | 128.2 | 14.0 | 42.0 | 6.3 |
| −3 1 5 | 1.6032 | 57.43 | 2 | 151.8 | 19.0 | 53.9 | 10.2 |
| 3 −2 5 | 1.6003 | 57.55 | 2 | 165.6 | 22.5 | 60.0 | 12.7 |
| 3 0 2 | 1.5999 | 57.56 | 2 | 137.8 | 15.6 | 26.8 | 2.5 |
| −3 3 2 | 1.5939 | 57.80 | 2 | 116.5 | 11.0 | 13.6 | 0.6 |
| 2 1 −6 | 1.5920 | 57.88 | 2 | 89.9 | 6.5 | 35.0 | 4.3 |
| 0 2 −8 | 1.5861 | 58.11 | 2 | 182.0 | 26.6 | 85.6 | 25.3 |
| 2 −3 6 | 1.5858 | 58.12 | 2 | 110.7 | 9.8 | 45.7 | 7.2 |
| 0 2 6 | 1.5761 | 58.51 | 2 | 117.2 | 10.9 | 55.4 | 10.5 |
| 0 3 −5 | 1.5716 | 58.70 | 2 | 106.4 | 8.9 | 54.9 | 10.3 |
| 0 0 9 | 1.5661 | 58.93 | 2 | 144.5 | 16.2 | 49.7 | 8.4 |
| 1 2 4 | 1.5624 | 59.08 | 2 | 129.8 | 13.0 | 50.4 | 8.6 |
| −1 3 4 | 1.5594 | 59.21 | 2 | 129.8 | 13.0 | 51.6 | 9.0 |
| 1 1 7 | 1.5431 | 59.89 | 2 | 103.0 | 8.0 | 54.0 | 9.6 |
| −1 2 7 | 1.5416 | 59.96 | 2 | 107.2 | 8.6 | 58.4 | 11.3 |
| 2 0 7 | 1.5058 | 61.53 | 2 | 237.4 | 39.8 | 142.4 | 64.4 |
| −2 2 7 | 1.5041 | 61.61 | 2 | 218.4 | 33.6 | 129.9 | 53.4 |
| 2 2 −2 | 1.4701 | 63.20 | 2 | 102.1 | 6.9 | 93.5 | 26.7 |
| 2 2 −1 | 1.4692 | 63.24 | 2 | 212.6 | 30.0 | 126.2 | 48.6 |
| 2 −4 2 | 1.4635 | 63.52 | 2 | 100.0 | 6.6 | 88.0 | 23.5 |
| 2 −4 1 | 1.4627 | 63.56 | 2 | 202.2 | 26.9 | 123.0 | 45.8 |
| 0 2 −9 | 1.4545 | 63.95 | 2 | 119.6 | 9.3 | 107.0 | 34.3 |
| 2 2 0 | 1.4527 | 64.05 | 2 | 72.8 | 3.4 | 47.5 | 6.7 |
| 4 −2 0 | 1.4513 | 64.11 | 2 | 267.8 | 46.3 | 173.2 | 89.7 |
| 2 2 −4 | 1.4260 | 65.39 | 2 | 87.2 | 4.7 | 68.1 | 13.5 |
| 2 −4 4 | 1.4198 | 65.71 | 2 | 99.4 | 6.0 | 78.4 | 17.7 |
| −2 4 1 | 1.4161 | 65.91 | 2 | 67.1 | 2.7 | 51.8 | 7.7 |
| 0 0 10 | 1.4095 | 66.26 | 2 | 91.2 | 5.0 | 62.8 | 11.2 |
| 4 −2 3 | 1.3865 | 67.50 | 2 | 58.2 | 2.0 | 51.0 | 7.2 |
| 2 0 8 | 1.3844 | 67.62 | 2 | 46.1 | 1.2 | 58.7 | 9.5 |
| −2 2 8 | 1.3831 | 67.69 | 2 | 56.5 | 1.8 | 66.1 | 12.1 |
| −4 1 3 | 1.3576 | 69.14 | 2 | 50.4 | 1.4 | 50.3 | 6.8 |

## Limits

As a test, six supercells were drawn from the harmonic phonons' own distribution of displacements, with zero-point motion. This is the rms force that the harmonic constants miss in them, as a share of the whole, at the first of 100, 300 and 600 K where it passes 40%. The test's supercell is smaller than the phonons', and has harmonic constants of its own. A large share need not shift an element's mean frequency much.

| T (K) | All atoms of F1 | O | Al | Ca | Mn | Fe | Hg |
| --- | --- | --- | --- | --- | --- | --- | --- |
| 600 | 31% | 31% | 28% | 50% | 30% | 32% | 31% |

Texture, absorption, anomalous scattering and diffuse scattering are left out. Each ordering is periodic, so lines that come only from its order would be weaker, broader or absent in a disordered sample. The neutron pattern is the nuclei's alone, with no magnetic lines. Neutrons are strongly absorbed by natural Hg, and that absorption is left out. For Ca in F1 50% of the rms force isn't harmonic at 600 K, so that element's motion is rough from there. No separate long-range electric term is added to the phonons, so the splitting of longitudinal from transverse optical modes is missing at Γ and rough near it. Fluorescence from Fe and Mn would raise the background at this wavelength (copper Kα₁).

Further known sources of error: a numerical error that none of the above covers.
